# Raman spectra of a single crystal: Si3SnGeO9, polymorph F1

The nominal charges in Si3SnGeO9 are Si +4, Sn +2, Ge +4 and O -2.

## Ordering F1-28 (P1)

It stands for 66% of the polymorph at 300 K. Its modes are its own, so what follows isn't averaged with other orderings.

The modes are from r²SCAN+rVV10, and the response to a field from r²SCAN, in our DFT code.

A single crystal shows a mode's Raman tensor entry by entry. With the laser polarised along i and the analyser along j, a line's area goes as the square of the entry ij, summed over a degenerate mode's partners, times (ν₀ − ν)⁴ (n + 1)/ν, as in a powder. The tensors are those calculated for the Raman spectrum, in the Cartesian axes of the relaxed cell, and are printed in its log.

The largest area is that of the mode at 74 cm⁻¹ (A) in the geometry xx, where the squared entry is 0.3224 Å⁴/amu. With that as 100, at 532 nm and 300 K, the areas are:

| cm⁻¹ | Symmetry | xx | yy | zz | yz | xz | xy |
| --- | --- | --- | --- | --- | --- | --- | --- |
| 31.7 | A | 0.1 | 0.2 | 0.4 | 0.0 | 0.0 | 0.1 |
| 38.1 | A | 0.1 | 0.7 | 0.2 | 0.1 | 0.0 | 1.6 |
| 42.9 | A | 2.1 | 5.3 | 0.4 | 2.1 | 1.3 | 0.5 |
| 43.4 | A | 1.2 | 0.0 | 0.6 | 0.3 | 1.0 | 0.4 |
| 47.3 | A | 43.6 | 0.0 | 13.8 | 10.5 | 3.5 | 36.8 |
| 52.1 | A | 0.3 | 7.4 | 0.0 | 0.1 | 0.0 | 4.1 |
| 56.5 | A | 1.6 | 8.2 | 0.2 | 0.5 | 0.1 | 0.1 |
| 61.5 | A | 0.4 | 0.2 | 0.1 | 0.6 | 0.0 | 1.1 |
| 66.3 | A | 0.1 | 0.0 | 0.0 | 0.3 | 0.3 | 1.0 |
| 68.4 | A | 3.7 | 1.8 | 0.0 | 1.1 | 1.4 | 5.9 |
| 72.5 | A | 3.5 | 2.7 | 0.3 | 0.4 | 0.5 | 0.8 |
| 74.0 | A | 100.0 | 10.1 | 4.4 | 10.6 | 8.3 | 23.8 |
| 75.6 | A | 0.1 | 0.7 | 0.0 | 0.0 | 0.3 | 0.1 |
| 83.8 | A | 0.0 | 0.1 | 0.9 | 0.1 | 1.3 | 0.0 |
| 88.5 | A | 0.1 | 3.1 | 3.6 | 3.4 | 6.1 | 0.7 |
| 90.6 | A | 2.6 | 1.0 | 4.9 | 0.9 | 3.0 | 10.2 |
| 94.9 | A | 20.5 | 0.1 | 1.8 | 10.9 | 7.1 | 3.9 |
| 103.2 | A | 0.2 | 0.5 | 0.2 | 0.2 | 0.0 | 0.0 |
| 106.6 | A | 0.1 | 0.0 | 0.7 | 0.2 | 0.2 | 0.2 |
| 109.8 | A | 0.1 | 0.2 | 0.0 | 0.0 | 0.0 | 0.2 |
| 114.7 | A | 1.7 | 10.2 | 4.1 | 2.2 | 0.1 | 0.5 |
| 121.5 | A | 0.7 | 0.1 | 1.5 | 0.2 | 0.0 | 0.6 |
| 122.3 | A | 0.8 | 4.0 | 7.3 | 1.9 | 0.5 | 0.0 |
| 126.7 | A | 0.0 | 3.4 | 3.6 | 0.7 | 0.0 | 0.2 |
| 134.0 | A | 43.9 | 21.7 | 9.5 | 0.5 | 2.1 | 6.9 |
| 138.3 | A | 12.3 | 9.6 | 3.0 | 0.6 | 0.0 | 0.0 |
| 140.7 | A | 0.1 | 1.1 | 0.3 | 0.1 | 0.4 | 0.4 |
| 144.4 | A | 0.1 | 0.6 | 0.6 | 0.1 | 0.1 | 0.1 |
| 149.2 | A | 0.0 | 0.4 | 2.6 | 0.3 | 0.1 | 0.0 |
| 150.8 | A | 2.0 | 0.0 | 2.4 | 0.1 | 0.1 | 0.2 |
| 153.1 | A | 3.4 | 0.1 | 3.6 | 0.0 | 0.0 | 0.0 |
| 164.0 | A | 3.1 | 8.9 | 14.9 | 1.9 | 0.7 | 10.9 |
| 165.2 | A | 0.3 | 14.0 | 0.7 | 3.2 | 0.5 | 2.6 |
| 166.4 | A | 1.0 | 0.5 | 4.8 | 0.0 | 0.2 | 3.0 |
| 170.0 | A | 1.5 | 4.9 | 1.4 | 0.4 | 0.0 | 0.5 |
| 173.3 | A | 0.4 | 3.1 | 1.5 | 0.1 | 0.0 | 3.1 |
| 174.3 | A | 1.1 | 0.0 | 0.5 | 0.0 | 0.1 | 0.1 |
| 181.3 | A | 0.1 | 2.7 | 0.1 | 0.1 | 0.1 | 1.4 |
| 189.9 | A | 0.0 | 0.1 | 0.1 | 0.0 | 0.0 | 0.1 |
| 196.2 | A | 1.4 | 0.1 | 0.9 | 0.0 | 0.1 | 0.1 |
| 214.5 | A | 5.1 | 4.2 | 0.6 | 0.1 | 0.3 | 0.5 |
| 216.3 | A | 6.3 | 1.6 | 0.2 | 1.0 | 0.2 | 2.0 |
| 218.0 | A | 2.1 | 4.7 | 0.2 | 0.0 | 0.2 | 0.3 |
| 228.8 | A | 10.6 | 5.6 | 0.0 | 1.5 | 1.4 | 0.3 |
| 232.3 | A | 0.5 | 0.0 | 0.0 | 0.0 | 0.1 | 0.7 |
| 236.9 | A | 0.9 | 0.1 | 0.0 | 0.0 | 0.1 | 0.0 |
| 240.1 | A | 8.6 | 0.9 | 0.5 | 0.7 | 0.0 | 0.1 |
| 242.5 | A | 0.1 | 0.0 | 0.0 | 0.2 | 0.0 | 0.0 |
| 251.5 | A | 1.4 | 0.1 | 0.1 | 0.1 | 0.1 | 0.2 |
| 254.5 | A | 4.0 | 2.0 | 0.3 | 0.0 | 0.0 | 0.0 |
| 258.3 | A | 1.1 | 0.4 | 2.7 | 0.2 | 0.0 | 0.1 |
| 263.9 | A | 0.4 | 3.7 | 0.0 | 0.1 | 0.0 | 0.0 |
| 267.3 | A | 6.9 | 4.9 | 0.4 | 0.1 | 0.0 | 1.0 |
| 271.6 | A | 0.0 | 0.7 | 0.6 | 0.0 | 0.0 | 0.2 |
| 278.6 | A | 0.8 | 0.5 | 0.2 | 1.4 | 0.1 | 0.3 |
| 283.9 | A | 0.2 | 4.8 | 0.2 | 0.4 | 0.0 | 0.1 |
| 289.0 | A | 8.9 | 9.2 | 1.2 | 0.0 | 0.7 | 0.1 |
| 292.0 | A | 5.4 | 2.5 | 0.4 | 0.1 | 0.4 | 0.1 |
| 293.4 | A | 24.4 | 19.1 | 15.1 | 0.0 | 0.3 | 2.4 |
| 304.3 | A | 0.2 | 0.9 | 0.4 | 0.2 | 0.1 | 0.5 |
| 305.9 | A | 0.1 | 2.6 | 3.1 | 0.5 | 0.0 | 0.5 |
| 311.2 | A | 1.0 | 1.1 | 0.3 | 0.0 | 0.0 | 0.1 |
| 316.4 | A | 5.1 | 0.3 | 1.5 | 0.0 | 0.4 | 0.7 |
| 322.3 | A | 2.6 | 1.5 | 0.4 | 0.3 | 0.0 | 0.1 |
| 328.5 | A | 4.2 | 2.4 | 0.6 | 0.0 | 0.1 | 0.2 |
| 333.1 | A | 0.2 | 0.0 | 0.0 | 0.1 | 0.1 | 0.4 |
| 337.1 | A | 5.2 | 1.4 | 0.5 | 0.8 | 0.4 | 1.0 |
| 339.1 | A | 0.1 | 0.1 | 0.0 | 0.3 | 0.0 | 0.0 |
| 343.4 | A | 10.7 | 7.7 | 6.2 | 0.0 | 0.0 | 0.0 |
| 350.1 | A | 0.0 | 0.1 | 0.6 | 0.5 | 0.0 | 0.2 |
| 354.4 | A | 0.5 | 1.2 | 1.0 | 0.2 | 0.0 | 0.1 |
| 361.8 | A | 2.8 | 1.7 | 0.7 | 0.2 | 0.0 | 0.7 |
| 365.1 | A | 0.3 | 0.1 | 1.0 | 0.3 | 0.0 | 0.1 |
| 371.8 | A | 0.0 | 0.0 | 1.3 | 0.0 | 0.0 | 0.6 |
| 377.7 | A | 0.1 | 0.0 | 0.6 | 0.1 | 0.1 | 0.1 |
| 382.4 | A | 21.9 | 13.6 | 19.1 | 0.1 | 0.0 | 0.3 |
| 385.9 | A | 2.6 | 7.6 | 6.1 | 0.0 | 0.1 | 0.0 |
| 391.8 | A | 2.9 | 2.9 | 1.8 | 0.1 | 0.0 | 0.4 |
| 394.9 | A | 4.1 | 3.2 | 7.4 | 0.0 | 0.1 | 0.1 |
| 398.0 | A | 1.3 | 1.2 | 0.3 | 0.0 | 0.1 | 0.2 |
| 401.2 | A | 0.2 | 1.5 | 0.3 | 0.1 | 0.0 | 0.0 |
| 402.6 | A | 0.4 | 2.8 | 0.0 | 0.3 | 0.0 | 0.5 |
| 408.9 | A | 0.0 | 0.5 | 0.4 | 0.1 | 0.0 | 0.1 |
| 414.9 | A | 2.5 | 1.9 | 1.3 | 0.0 | 0.0 | 0.0 |
| 419.4 | A | 0.1 | 0.2 | 0.0 | 0.1 | 0.6 | 1.2 |
| 421.5 | A | 0.8 | 0.1 | 0.3 | 0.0 | 0.0 | 0.1 |
| 425.2 | A | 4.7 | 1.7 | 7.9 | 0.1 | 0.0 | 0.0 |
| 426.6 | A | 1.2 | 0.1 | 0.7 | 0.0 | 0.0 | 0.9 |
| 428.3 | A | 0.9 | 1.3 | 0.7 | 0.3 | 0.1 | 0.3 |
| 434.1 | A | 8.6 | 3.6 | 1.3 | 0.0 | 0.0 | 0.2 |
| 439.5 | A | 6.9 | 6.1 | 10.4 | 0.0 | 0.0 | 0.1 |
| 443.6 | A | 17.6 | 17.3 | 18.1 | 0.1 | 0.0 | 0.4 |
| 448.1 | A | 0.0 | 0.1 | 0.4 | 0.3 | 0.1 | 0.0 |
| 451.8 | A | 9.1 | 5.0 | 9.3 | 0.0 | 0.0 | 0.1 |
| 453.7 | A | 4.7 | 1.6 | 4.2 | 0.0 | 0.2 | 1.3 |
| 460.7 | A | 22.2 | 11.3 | 15.9 | 0.0 | 0.4 | 0.0 |
| 465.6 | A | 3.3 | 3.2 | 4.4 | 0.0 | 0.1 | 0.1 |
| 469.0 | A | 1.1 | 3.3 | 2.5 | 0.1 | 0.2 | 0.4 |
| 477.3 | A | 1.1 | 1.9 | 1.7 | 0.0 | 0.0 | 0.0 |
| 482.8 | A | 9.1 | 4.4 | 9.6 | 0.0 | 0.1 | 0.6 |
| 494.5 | A | 5.5 | 2.3 | 6.9 | 0.0 | 0.1 | 0.0 |
| 502.6 | A | 0.8 | 0.0 | 0.1 | 0.2 | 0.3 | 1.8 |
| 523.6 | A | 9.5 | 12.5 | 15.2 | 0.0 | 0.1 | 0.2 |
| 540.8 | A | 5.6 | 7.0 | 13.3 | 0.0 | 1.7 | 0.2 |
| 545.5 | A | 0.6 | 1.4 | 1.6 | 0.0 | 0.1 | 0.0 |
| 550.7 | A | 0.0 | 0.3 | 0.1 | 0.0 | 0.0 | 0.0 |
| 557.1 | A | 0.4 | 0.0 | 2.9 | 0.0 | 0.2 | 0.1 |
| 568.3 | A | 0.1 | 5.5 | 4.7 | 0.1 | 0.0 | 0.2 |
| 597.1 | A | 2.5 | 2.0 | 2.0 | 0.0 | 0.8 | 0.9 |
| 601.7 | A | 0.0 | 0.1 | 0.0 | 0.0 | 0.1 | 0.0 |
| 615.1 | A | 1.4 | 4.2 | 0.6 | 0.0 | 0.1 | 0.0 |
| 630.6 | A | 0.2 | 3.2 | 2.4 | 0.2 | 0.8 | 3.4 |
| 649.4 | A | 0.6 | 0.5 | 0.4 | 0.0 | 0.0 | 0.0 |
| 662.2 | A | 0.0 | 0.5 | 0.8 | 0.1 | 0.4 | 0.1 |
| 665.0 | A | 0.7 | 3.4 | 0.0 | 0.7 | 0.2 | 1.2 |
| 680.8 | A | 1.3 | 1.4 | 0.0 | 0.0 | 1.5 | 3.4 |
| 697.2 | A | 0.4 | 0.2 | 0.2 | 0.0 | 0.0 | 0.2 |
| 727.5 | A | 0.0 | 0.1 | 2.0 | 0.0 | 0.0 | 0.7 |
| 740.0 | A | 0.5 | 0.2 | 0.1 | 0.1 | 0.0 | 0.0 |
| 743.6 | A | 1.1 | 0.2 | 0.1 | 0.1 | 0.1 | 0.0 |
| 750.3 | A | 1.1 | 0.2 | 0.1 | 0.0 | 0.3 | 0.0 |
| 757.4 | A | 0.0 | 1.4 | 0.7 | 0.0 | 0.1 | 0.1 |
| 777.1 | A | 0.0 | 0.1 | 0.2 | 0.2 | 0.6 | 0.4 |
| 787.8 | A | 0.3 | 1.0 | 1.7 | 0.2 | 0.5 | 0.3 |
| 792.1 | A | 0.0 | 0.5 | 1.3 | 0.4 | 0.9 | 0.5 |
| 797.9 | A | 1.0 | 1.3 | 0.5 | 0.1 | 0.0 | 0.0 |
| 800.5 | A | 0.3 | 0.4 | 0.4 | 0.7 | 0.0 | 0.0 |
| 804.3 | A | 1.9 | 0.0 | 2.8 | 1.5 | 0.3 | 0.5 |
| 810.9 | A | 0.1 | 0.9 | 0.1 | 1.1 | 0.3 | 0.0 |
| 816.2 | A | 0.3 | 0.0 | 0.0 | 0.0 | 0.0 | 0.2 |
| 844.1 | A | 0.0 | 0.1 | 0.6 | 0.0 | 0.3 | 0.1 |
| 868.7 | A | 1.7 | 0.6 | 1.1 | 1.7 | 0.7 | 0.7 |
| 889.8 | A | 0.3 | 0.4 | 0.0 | 0.1 | 1.5 | 0.2 |
| 920.2 | A | 0.0 | 0.1 | 0.5 | 0.1 | 0.3 | 0.4 |
| 941.3 | A | 0.0 | 0.1 | 0.0 | 0.1 | 0.1 | 0.0 |
| 942.9 | A | 0.0 | 0.5 | 0.2 | 0.7 | 0.0 | 0.7 |
| 949.5 | A | 0.3 | 0.2 | 1.1 | 0.0 | 0.3 | 0.0 |
| 956.2 | A | 2.0 | 3.0 | 2.5 | 0.0 | 0.2 | 0.3 |
| 967.7 | A | 0.0 | 0.3 | 0.6 | 0.1 | 0.1 | 0.1 |
| 981.1 | A | 0.0 | 0.3 | 0.0 | 0.0 | 0.3 | 0.0 |
| 993.0 | A | 0.3 | 0.1 | 0.5 | 0.0 | 0.0 | 0.0 |
| 999.9 | A | 0.1 | 0.1 | 0.0 | 0.2 | 0.1 | 0.0 |
| 1006.3 | A | 0.5 | 0.5 | 0.5 | 0.0 | 0.0 | 0.0 |
| 1014.4 | A | 0.1 | 0.3 | 0.4 | 0.6 | 0.1 | 0.0 |
| 1017.7 | A | 0.0 | 0.2 | 0.0 | 0.3 | 0.1 | 0.0 |
| 1033.2 | A | 1.9 | 0.2 | 0.8 | 0.4 | 0.2 | 0.3 |
| 1038.5 | A | 0.9 | 0.5 | 1.1 | 0.1 | 0.4 | 0.5 |
| 1041.8 | A | 0.0 | 0.0 | 0.1 | 0.0 | 0.0 | 0.0 |
| 1043.4 | A | 0.0 | 0.2 | 0.1 | 0.0 | 0.0 | 0.1 |
| 1052.6 | A | 0.1 | 0.1 | 0.0 | 0.0 | 0.0 | 0.0 |
| 1056.2 | A | 0.5 | 0.0 | 0.9 | 0.2 | 0.1 | 0.1 |
| 1058.1 | A | 0.7 | 0.4 | 0.5 | 0.1 | 0.0 | 0.0 |
| 1068.2 | A | 0.0 | 0.0 | 0.0 | 0.3 | 0.0 | 0.2 |
| 1070.2 | A | 0.0 | 0.1 | 0.0 | 0.1 | 0.3 | 0.0 |
| 1079.9 | A | 0.0 | 0.0 | 0.0 | 0.3 | 0.0 | 0.0 |
| 1087.4 | A | 1.1 | 0.8 | 0.4 | 0.2 | 0.1 | 0.1 |
| 1091.1 | A | 0.0 | 0.0 | 0.0 | 0.1 | 0.0 | 0.0 |
| 1108.9 | A | 5.8 | 2.1 | 3.2 | 1.4 | 0.3 | 0.2 |
| 1119.4 | A | 0.3 | 0.1 | 0.0 | 0.1 | 0.0 | 0.0 |
| 1123.0 | A | 0.0 | 0.1 | 0.1 | 0.0 | 0.0 | 0.0 |
| 1130.2 | A | 0.0 | 0.0 | 0.0 | 0.3 | 0.1 | 0.1 |
| 1145.5 | A | 0.0 | 0.1 | 0.0 | 0.1 | 0.1 | 0.2 |
| 1156.1 | A | 0.2 | 0.1 | 0.1 | 0.7 | 0.1 | 0.0 |
| 1171.1 | A | 0.1 | 0.1 | 0.0 | 0.1 | 0.0 | 0.1 |
| 1199.0 | A | 0.0 | 0.0 | 0.0 | 0.0 | 0.0 | 0.0 |

The polar modes' values are for transverse waves, and a geometry that makes a longitudinal or an oblique wave would shift them.

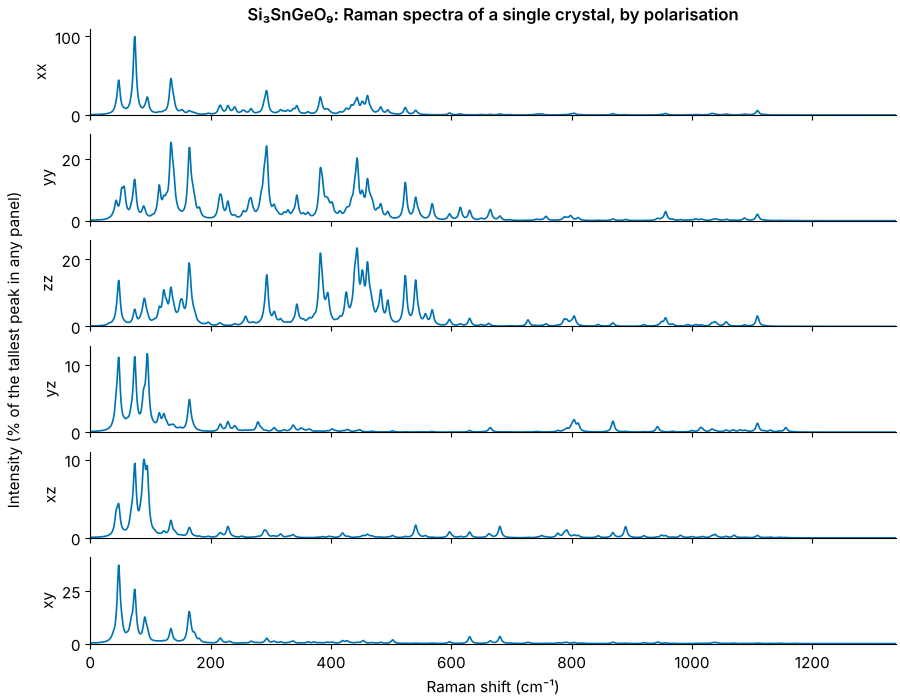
The Raman spectra of a single crystal of ordering F1-28 (P1) at 532 nm and 300 K, with resonance left out. Each panel's two letters are the Cartesian axes along which the incoming and the scattered light are polarised, and each has its own scale. Lines are drawn 6 cm⁻¹ wide.

## Ordering F1-1 (P-1)

It stands for 17% of the polymorph at 300 K. Its modes are its own, so what follows isn't averaged with other orderings.

The modes are from r²SCAN+rVV10, and the response to a field from r²SCAN, in our DFT code.

A single crystal shows a mode's Raman tensor entry by entry. With the laser polarised along i and the analyser along j, a line's area goes as the square of the entry ij, summed over a degenerate mode's partners, times (ν₀ − ν)⁴ (n + 1)/ν, as in a powder. The tensors are those calculated for the Raman spectrum, in the Cartesian axes of the relaxed cell, and are printed in its log.

The largest area is that of the mode at 74 cm⁻¹ (Ag) in the geometry xx, where the squared entry is 0.3863 Å⁴/amu. With that as 100, at 532 nm and 300 K, the areas are:

| cm⁻¹ | Symmetry | xx | yy | zz | yz | xz | xy |
| --- | --- | --- | --- | --- | --- | --- | --- |
| 31.3 | Ag | 0.1 | 0.5 | 0.4 | 0.0 | 0.0 | 0.5 |
| 43.2 | Ag | 7.6 | 0.6 | 2.2 | 5.2 | 1.1 | 4.5 |
| 46.3 | Ag | 21.0 | 1.4 | 7.5 | 5.3 | 1.9 | 30.4 |
| 56.8 | Ag | 0.2 | 0.7 | 0.1 | 0.2 | 0.1 | 1.7 |
| 59.9 | Ag | 1.8 | 9.6 | 0.2 | 0.8 | 0.0 | 0.0 |
| 70.5 | Ag | 10.1 | 3.9 | 0.2 | 1.4 | 0.9 | 7.8 |
| 73.8 | Ag | 100.0 | 12.7 | 3.4 | 9.5 | 5.7 | 18.1 |
| 88.5 | Ag | 1.1 | 0.0 | 1.3 | 2.5 | 0.6 | 1.7 |
| 90.9 | Ag | 0.9 | 1.8 | 3.3 | 0.4 | 11.9 | 5.7 |
| 94.6 | Ag | 11.9 | 0.1 | 3.8 | 8.0 | 6.0 | 2.9 |
| 107.2 | Ag | 0.0 | 0.0 | 1.9 | 0.4 | 0.0 | 0.5 |
| 121.4 | Ag | 0.0 | 9.9 | 14.0 | 4.2 | 0.0 | 0.1 |
| 126.5 | Ag | 0.5 | 2.1 | 8.2 | 0.4 | 0.0 | 0.0 |
| 135.1 | Ag | 8.3 | 1.1 | 0.6 | 0.0 | 0.2 | 0.1 |
| 136.8 | Ag | 38.7 | 31.4 | 10.7 | 1.3 | 0.4 | 3.0 |
| 145.0 | Ag | 0.5 | 2.1 | 0.5 | 0.5 | 0.1 | 0.2 |
| 153.4 | Ag | 0.0 | 1.2 | 0.2 | 0.1 | 0.0 | 0.4 |
| 162.6 | Ag | 2.2 | 0.0 | 18.5 | 0.0 | 0.1 | 3.4 |
| 168.8 | Ag | 3.7 | 22.1 | 2.7 | 3.3 | 0.6 | 7.9 |
| 173.8 | Ag | 0.0 | 4.4 | 1.9 | 0.3 | 0.0 | 2.2 |
| 182.9 | Ag | 0.0 | 3.3 | 0.1 | 0.0 | 0.0 | 0.3 |
| 198.2 | Ag | 0.3 | 0.6 | 0.8 | 0.0 | 0.0 | 0.9 |
| 213.0 | Ag | 5.3 | 1.8 | 0.1 | 0.8 | 0.3 | 2.8 |
| 218.7 | Ag | 0.9 | 6.0 | 0.1 | 0.1 | 0.4 | 0.4 |
| 227.7 | Ag | 3.1 | 3.0 | 0.0 | 1.3 | 2.2 | 0.0 |
| 244.2 | Ag | 0.4 | 0.0 | 0.7 | 0.6 | 0.0 | 0.3 |
| 247.1 | Ag | 16.8 | 7.7 | 3.5 | 0.0 | 0.0 | 0.2 |
| 273.8 | Ag | 8.3 | 6.8 | 0.0 | 0.0 | 0.0 | 1.3 |
| 281.1 | Ag | 0.0 | 0.2 | 0.1 | 0.8 | 0.1 | 0.4 |
| 291.4 | Ag | 15.5 | 2.6 | 6.7 | 0.0 | 0.1 | 0.2 |
| 293.4 | Ag | 3.8 | 4.5 | 1.9 | 0.0 | 1.4 | 2.0 |
| 301.9 | Ag | 6.9 | 13.9 | 5.6 | 0.0 | 0.1 | 0.1 |
| 306.7 | Ag | 1.9 | 4.5 | 4.9 | 0.1 | 0.0 | 1.2 |
| 329.3 | Ag | 10.3 | 4.1 | 0.1 | 0.4 | 0.3 | 0.5 |
| 332.8 | Ag | 8.7 | 3.2 | 1.3 | 0.8 | 0.3 | 1.6 |
| 339.4 | Ag | 6.5 | 2.3 | 3.0 | 0.5 | 0.3 | 0.0 |
| 361.4 | Ag | 0.0 | 0.7 | 0.2 | 0.1 | 0.0 | 0.2 |
| 364.7 | Ag | 0.0 | 0.2 | 0.7 | 0.4 | 0.0 | 0.3 |
| 377.8 | Ag | 0.0 | 0.1 | 2.3 | 0.0 | 0.0 | 0.1 |
| 379.6 | Ag | 2.7 | 4.7 | 4.6 | 0.6 | 0.0 | 0.4 |
| 386.0 | Ag | 4.5 | 11.9 | 7.4 | 0.0 | 0.1 | 0.0 |
| 394.1 | Ag | 7.4 | 1.0 | 3.7 | 0.6 | 0.2 | 0.2 |
| 402.4 | Ag | 0.3 | 3.8 | 0.0 | 0.4 | 0.0 | 0.1 |
| 420.1 | Ag | 0.2 | 0.0 | 0.0 | 0.1 | 0.5 | 0.7 |
| 424.8 | Ag | 0.3 | 0.0 | 2.8 | 0.1 | 0.0 | 0.0 |
| 427.6 | Ag | 2.1 | 2.9 | 0.5 | 0.3 | 0.5 | 1.5 |
| 441.4 | Ag | 8.4 | 10.0 | 7.5 | 0.2 | 0.0 | 0.4 |
| 442.5 | Ag | 19.5 | 14.9 | 15.8 | 0.1 | 0.0 | 0.4 |
| 459.2 | Ag | 51.1 | 27.5 | 45.9 | 0.1 | 0.3 | 0.1 |
| 462.8 | Ag | 7.8 | 2.9 | 3.8 | 0.0 | 0.0 | 0.5 |
| 467.9 | Ag | 12.2 | 13.2 | 15.7 | 0.2 | 0.6 | 1.8 |
| 493.9 | Ag | 13.5 | 4.1 | 12.0 | 0.0 | 0.1 | 0.2 |
| 507.4 | Ag | 0.1 | 0.5 | 3.3 | 0.3 | 0.7 | 2.5 |
| 552.8 | Ag | 0.0 | 1.9 | 8.2 | 0.0 | 0.6 | 0.1 |
| 562.6 | Ag | 0.1 | 8.4 | 5.5 | 0.2 | 0.2 | 0.2 |
| 598.3 | Ag | 2.8 | 2.5 | 3.2 | 0.0 | 1.9 | 1.6 |
| 631.0 | Ag | 0.1 | 3.7 | 0.4 | 0.0 | 0.3 | 0.5 |
| 634.4 | Ag | 0.3 | 1.1 | 2.4 | 0.1 | 0.7 | 3.9 |
| 664.9 | Ag | 0.1 | 2.3 | 1.1 | 0.3 | 0.2 | 0.6 |
| 727.1 | Ag | 0.0 | 0.1 | 0.0 | 0.0 | 0.0 | 0.2 |
| 733.3 | Ag | 0.0 | 1.3 | 1.6 | 0.0 | 0.1 | 0.1 |
| 758.8 | Ag | 0.2 | 0.4 | 0.6 | 0.0 | 0.0 | 0.0 |
| 779.3 | Ag | 0.2 | 0.1 | 0.0 | 0.7 | 1.4 | 0.9 |
| 795.7 | Ag | 1.6 | 2.3 | 3.2 | 0.3 | 1.2 | 0.6 |
| 802.4 | Ag | 0.4 | 0.8 | 0.8 | 0.3 | 0.2 | 0.6 |
| 807.9 | Ag | 3.3 | 0.1 | 6.9 | 1.5 | 0.0 | 0.1 |
| 814.1 | Ag | 0.0 | 0.9 | 0.1 | 1.0 | 0.1 | 0.1 |
| 838.1 | Ag | 0.0 | 0.2 | 0.7 | 0.0 | 0.6 | 0.1 |
| 884.9 | Ag | 0.3 | 0.6 | 0.0 | 0.1 | 2.2 | 0.3 |
| 944.6 | Ag | 0.1 | 1.2 | 1.3 | 0.2 | 0.2 | 0.9 |
| 964.1 | Ag | 0.1 | 0.5 | 0.5 | 0.1 | 0.0 | 0.1 |
| 1003.3 | Ag | 0.0 | 0.5 | 0.3 | 0.6 | 0.3 | 0.0 |
| 1017.5 | Ag | 0.0 | 0.4 | 0.1 | 0.4 | 0.2 | 0.0 |
| 1024.9 | Ag | 1.6 | 1.3 | 2.0 | 0.0 | 0.4 | 0.7 |
| 1040.2 | Ag | 1.0 | 0.0 | 0.5 | 0.5 | 0.3 | 0.0 |
| 1048.7 | Ag | 0.3 | 0.3 | 0.0 | 0.2 | 0.0 | 0.1 |
| 1057.0 | Ag | 1.2 | 0.0 | 1.7 | 0.9 | 0.2 | 0.4 |
| 1069.3 | Ag | 3.0 | 1.6 | 2.1 | 0.0 | 0.1 | 0.0 |
| 1073.8 | Ag | 0.0 | 0.0 | 0.0 | 0.2 | 0.2 | 0.0 |
| 1074.5 | Ag | 0.1 | 0.1 | 0.0 | 0.6 | 0.1 | 0.1 |
| 1104.7 | Ag | 3.5 | 1.3 | 2.5 | 0.9 | 0.4 | 0.2 |
| 1130.5 | Ag | 0.7 | 0.0 | 0.0 | 0.0 | 0.2 | 0.1 |
| 1160.0 | Ag | 0.4 | 0.0 | 0.0 | 0.7 | 0.0 | 0.1 |
| 1177.5 | Ag | 0.2 | 0.1 | 0.0 | 0.2 | 0.0 | 0.1 |

The Raman tensors are static ones, which hold for a laser well below the crystal's electronic transitions. On its k-mesh, r²SCAN+rVV10 gives a gap of 3.25 eV and a smallest direct gap of 3.45 eV. The r²SCAN run for the field gives a gap of 3.31 eV on its own mesh. The laser's 2.33 eV is 0.92 eV below the smallest calculated gap, where the approach to resonance can already strengthen some lines more than others.

These gaps are only a guide to where absorption starts, since semilocal functionals tend to make gaps too small, a k-mesh can miss the band edges, and excitons are left out. The modes' frequencies and symmetries don't depend on the laser, but the strengths are those of scattering far from resonance, and a spectrum measured with this laser may have different ones.

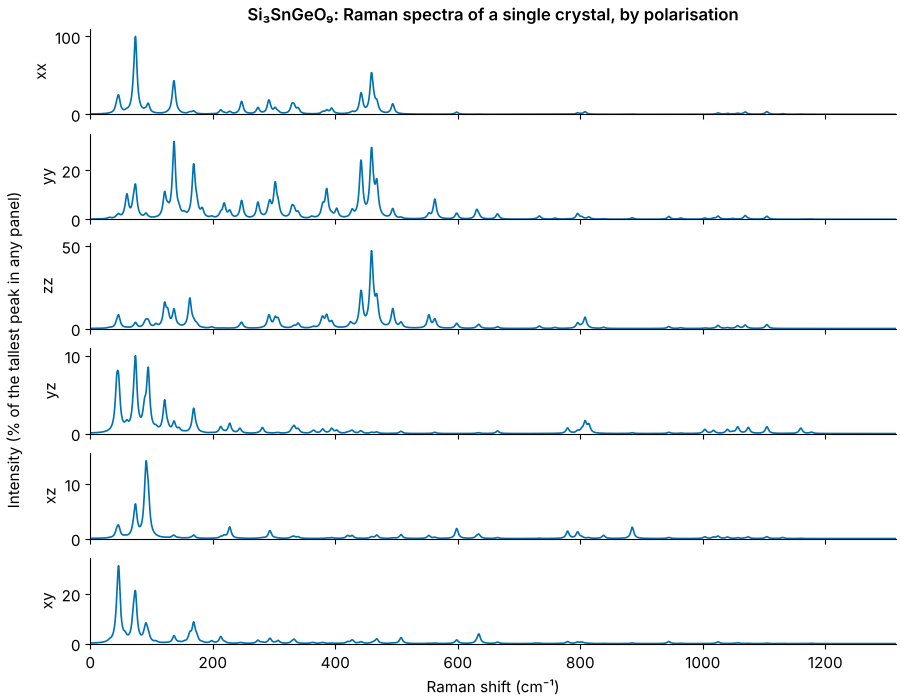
The Raman spectra of a single crystal of ordering F1-1 (P-1) at 532 nm and 300 K, with resonance left out. Each panel's two letters are the Cartesian axes along which the incoming and the scattered light are polarised, and each has its own scale. Lines are drawn 6 cm⁻¹ wide.

## Ordering F1-127 (P1)

It stands for 13% of the polymorph at 300 K. Its modes are its own, so what follows isn't averaged with other orderings.

The modes are from r²SCAN+rVV10, and the response to a field from r²SCAN, in our DFT code.

A single crystal shows a mode's Raman tensor entry by entry. With the laser polarised along i and the analyser along j, a line's area goes as the square of the entry ij, summed over a degenerate mode's partners, times (ν₀ − ν)⁴ (n + 1)/ν, as in a powder. The tensors are those calculated for the Raman spectrum, in the Cartesian axes of the relaxed cell, and are printed in its log.

The largest area is that of the mode at 75 cm⁻¹ (A) in the geometry xx, where the squared entry is 0.2137 Å⁴/amu. With that as 100, at 532 nm and 300 K, the areas are:

| cm⁻¹ | Symmetry | xx | yy | zz | yz | xz | xy |
| --- | --- | --- | --- | --- | --- | --- | --- |
| 31.2 | A | 0.0 | 0.0 | 0.4 | 0.1 | 0.0 | 0.5 |
| 38.0 | A | 2.0 | 0.3 | 1.1 | 0.5 | 0.4 | 0.9 |
| 42.4 | A | 0.3 | 2.8 | 0.0 | 0.1 | 0.2 | 0.8 |
| 44.5 | A | 12.2 | 1.1 | 2.6 | 2.6 | 0.1 | 7.2 |
| 47.4 | A | 48.0 | 1.2 | 20.4 | 16.2 | 5.4 | 55.7 |
| 52.6 | A | 7.0 | 8.9 | 1.0 | 1.6 | 0.2 | 0.1 |
| 55.4 | A | 1.8 | 13.3 | 0.1 | 1.0 | 0.4 | 0.7 |
| 59.8 | A | 0.4 | 0.3 | 0.0 | 0.3 | 0.4 | 0.7 |
| 65.1 | A | 2.4 | 0.6 | 0.7 | 0.5 | 1.6 | 1.9 |
| 68.7 | A | 0.3 | 0.3 | 0.0 | 0.1 | 0.5 | 0.5 |
| 71.4 | A | 58.9 | 3.2 | 2.6 | 7.9 | 8.1 | 27.5 |
| 74.6 | A | 100.0 | 19.8 | 4.7 | 12.1 | 8.2 | 21.0 |
| 76.3 | A | 1.5 | 0.0 | 0.6 | 0.0 | 0.2 | 0.5 |
| 84.4 | A | 0.0 | 0.1 | 0.1 | 0.4 | 0.2 | 0.4 |
| 88.9 | A | 0.2 | 3.7 | 9.7 | 2.1 | 16.2 | 9.4 |
| 91.3 | A | 0.5 | 0.6 | 0.5 | 0.1 | 0.1 | 2.0 |
| 93.5 | A | 31.0 | 0.2 | 5.0 | 19.3 | 7.3 | 14.3 |
| 101.7 | A | 0.5 | 0.1 | 0.0 | 0.6 | 0.1 | 0.1 |
| 107.5 | A | 0.1 | 0.8 | 0.9 | 0.5 | 0.0 | 0.2 |
| 111.0 | A | 0.0 | 0.7 | 0.4 | 0.4 | 0.0 | 0.0 |
| 117.3 | A | 4.9 | 7.3 | 3.4 | 0.1 | 0.2 | 1.2 |
| 121.8 | A | 0.6 | 7.8 | 12.3 | 4.0 | 0.1 | 0.2 |
| 123.2 | A | 0.1 | 8.5 | 9.4 | 3.1 | 0.1 | 0.0 |
| 124.5 | A | 0.2 | 0.0 | 0.4 | 0.1 | 0.1 | 0.0 |
| 133.4 | A | 57.2 | 32.8 | 13.9 | 1.4 | 3.1 | 10.2 |
| 136.8 | A | 16.6 | 17.1 | 0.3 | 0.4 | 0.0 | 0.6 |
| 141.3 | A | 1.7 | 0.6 | 5.7 | 0.1 | 0.1 | 0.3 |
| 145.4 | A | 10.0 | 5.2 | 4.2 | 0.4 | 0.3 | 0.3 |
| 148.5 | A | 3.8 | 0.0 | 2.9 | 0.0 | 0.0 | 0.0 |
| 151.7 | A | 2.1 | 6.8 | 6.9 | 1.1 | 0.0 | 0.8 |
| 158.2 | A | 6.4 | 2.3 | 5.2 | 0.8 | 0.1 | 0.3 |
| 160.9 | A | 0.0 | 16.8 | 3.4 | 2.9 | 0.4 | 3.7 |
| 164.4 | A | 1.1 | 0.4 | 13.7 | 0.0 | 0.1 | 2.0 |
| 167.8 | A | 0.2 | 10.5 | 6.8 | 2.6 | 3.0 | 20.1 |
| 168.3 | A | 0.5 | 1.6 | 1.6 | 0.4 | 0.0 | 1.7 |
| 170.9 | A | 0.5 | 0.0 | 1.4 | 0.0 | 0.0 | 0.9 |
| 173.8 | A | 2.9 | 2.2 | 6.7 | 0.1 | 0.0 | 3.8 |
| 182.6 | A | 0.0 | 8.2 | 0.1 | 0.2 | 0.3 | 0.6 |
| 192.5 | A | 1.5 | 1.2 | 1.0 | 0.2 | 0.0 | 0.6 |
| 199.4 | A | 11.8 | 3.2 | 3.2 | 0.1 | 0.3 | 0.3 |
| 206.9 | A | 7.1 | 0.1 | 0.3 | 0.6 | 0.0 | 0.4 |
| 216.9 | A | 0.1 | 0.4 | 0.0 | 0.1 | 0.1 | 0.2 |
| 225.3 | A | 6.2 | 4.7 | 0.1 | 1.3 | 1.7 | 0.2 |
| 227.3 | A | 10.7 | 12.8 | 0.0 | 1.2 | 0.7 | 2.9 |
| 230.8 | A | 0.2 | 0.2 | 0.0 | 0.3 | 0.1 | 0.3 |
| 233.8 | A | 0.1 | 0.0 | 1.0 | 0.3 | 0.0 | 0.1 |
| 238.2 | A | 3.6 | 1.3 | 0.5 | 0.0 | 0.0 | 0.3 |
| 242.9 | A | 1.6 | 0.6 | 0.3 | 1.5 | 0.1 | 3.0 |
| 249.3 | A | 10.9 | 6.0 | 0.7 | 0.2 | 0.0 | 0.1 |
| 255.7 | A | 7.3 | 5.1 | 1.0 | 0.0 | 0.0 | 0.1 |
| 260.0 | A | 0.9 | 1.2 | 0.6 | 1.0 | 0.8 | 1.1 |
| 263.6 | A | 17.6 | 3.0 | 0.4 | 0.7 | 0.2 | 0.1 |
| 266.0 | A | 5.4 | 1.1 | 0.5 | 0.3 | 0.2 | 0.0 |
| 270.4 | A | 8.1 | 17.6 | 0.6 | 0.1 | 0.0 | 0.1 |
| 281.6 | A | 0.8 | 0.9 | 5.0 | 0.8 | 0.0 | 0.1 |
| 284.6 | A | 0.0 | 0.2 | 0.3 | 0.0 | 0.0 | 0.1 |
| 291.8 | A | 14.4 | 10.6 | 5.2 | 0.2 | 0.0 | 0.1 |
| 293.8 | A | 17.0 | 15.1 | 11.2 | 0.3 | 0.2 | 2.2 |
| 297.4 | A | 3.7 | 4.0 | 4.8 | 0.1 | 1.0 | 0.7 |
| 308.7 | A | 1.5 | 9.8 | 5.0 | 0.2 | 0.1 | 0.0 |
| 310.6 | A | 5.5 | 0.9 | 0.6 | 0.4 | 0.2 | 1.0 |
| 314.1 | A | 7.4 | 3.4 | 0.9 | 0.7 | 0.0 | 0.9 |
| 319.9 | A | 2.4 | 1.0 | 1.0 | 0.2 | 0.1 | 0.3 |
| 326.5 | A | 0.9 | 0.6 | 0.2 | 0.1 | 0.1 | 0.3 |
| 330.9 | A | 10.5 | 3.1 | 0.5 | 1.2 | 0.1 | 0.8 |
| 334.5 | A | 0.1 | 0.0 | 0.1 | 0.8 | 0.2 | 1.6 |
| 336.0 | A | 4.9 | 6.6 | 1.8 | 0.5 | 0.1 | 0.3 |
| 342.9 | A | 3.4 | 5.4 | 2.4 | 0.0 | 0.9 | 0.5 |
| 346.9 | A | 16.9 | 9.2 | 6.6 | 0.6 | 0.3 | 0.3 |
| 355.4 | A | 2.0 | 1.0 | 1.8 | 0.1 | 0.2 | 0.0 |
| 360.1 | A | 0.3 | 2.9 | 0.9 | 0.0 | 0.1 | 0.0 |
| 365.6 | A | 0.4 | 0.1 | 2.9 | 0.0 | 0.0 | 0.4 |
| 367.9 | A | 2.7 | 2.7 | 4.2 | 0.2 | 0.2 | 0.1 |
| 369.3 | A | 5.5 | 6.1 | 4.8 | 0.1 | 0.0 | 0.1 |
| 372.0 | A | 10.0 | 4.6 | 5.6 | 0.1 | 0.2 | 0.4 |
| 378.7 | A | 25.1 | 18.3 | 37.9 | 0.1 | 0.1 | 0.1 |
| 380.8 | A | 0.0 | 0.6 | 2.3 | 0.2 | 0.1 | 0.5 |
| 384.3 | A | 2.2 | 4.6 | 2.7 | 0.2 | 0.0 | 0.1 |
| 390.9 | A | 0.2 | 0.4 | 0.4 | 0.3 | 0.0 | 0.0 |
| 395.3 | A | 1.4 | 0.6 | 0.5 | 0.1 | 0.5 | 4.1 |
| 404.2 | A | 3.3 | 5.7 | 0.9 | 0.3 | 0.1 | 0.1 |
| 407.3 | A | 0.3 | 0.1 | 0.3 | 0.2 | 0.0 | 0.0 |
| 411.6 | A | 0.0 | 1.3 | 0.9 | 0.1 | 0.0 | 0.6 |
| 416.4 | A | 33.5 | 15.0 | 12.1 | 0.3 | 0.0 | 0.6 |
| 418.0 | A | 5.0 | 1.0 | 6.9 | 0.4 | 0.1 | 0.5 |
| 422.7 | A | 1.0 | 1.4 | 2.0 | 0.0 | 0.4 | 0.4 |
| 423.1 | A | 1.2 | 0.2 | 1.6 | 0.0 | 0.2 | 0.1 |
| 426.9 | A | 4.1 | 0.0 | 7.0 | 0.3 | 0.1 | 0.0 |
| 429.4 | A | 2.3 | 1.2 | 1.0 | 0.0 | 0.3 | 1.3 |
| 431.5 | A | 0.6 | 0.1 | 2.2 | 0.0 | 0.0 | 0.2 |
| 435.7 | A | 4.5 | 2.0 | 2.7 | 0.2 | 0.0 | 1.0 |
| 438.0 | A | 0.7 | 0.4 | 0.9 | 0.1 | 0.1 | 0.0 |
| 442.0 | A | 0.0 | 0.0 | 0.0 | 0.1 | 0.0 | 0.2 |
| 443.3 | A | 0.0 | 0.9 | 1.1 | 0.2 | 0.0 | 0.0 |
| 454.6 | A | 54.7 | 54.1 | 66.4 | 0.0 | 0.0 | 0.2 |
| 457.9 | A | 0.8 | 0.0 | 0.1 | 0.0 | 0.0 | 0.4 |
| 467.9 | A | 0.0 | 0.2 | 0.0 | 0.0 | 0.7 | 0.6 |
| 473.2 | A | 1.5 | 0.6 | 1.1 | 0.0 | 0.0 | 0.4 |
| 475.1 | A | 20.2 | 22.3 | 26.2 | 0.2 | 0.1 | 0.0 |
| 482.6 | A | 12.0 | 7.5 | 17.8 | 0.0 | 0.1 | 0.7 |
| 495.9 | A | 10.2 | 1.0 | 3.5 | 0.1 | 0.0 | 1.8 |
| 497.4 | A | 0.2 | 0.1 | 0.1 | 0.0 | 0.0 | 0.6 |
| 512.7 | A | 17.8 | 24.8 | 18.0 | 0.0 | 0.0 | 1.2 |
| 540.0 | A | 7.0 | 5.7 | 18.0 | 0.0 | 1.0 | 0.0 |
| 542.6 | A | 2.2 | 1.0 | 4.9 | 0.0 | 1.0 | 0.2 |
| 552.7 | A | 0.8 | 6.3 | 13.7 | 0.1 | 2.0 | 0.4 |
| 557.7 | A | 0.2 | 0.7 | 6.1 | 0.1 | 0.0 | 0.0 |
| 583.1 | A | 0.6 | 7.4 | 0.9 | 0.3 | 0.0 | 0.8 |
| 589.4 | A | 0.0 | 4.2 | 1.6 | 0.1 | 0.1 | 0.4 |
| 626.8 | A | 0.5 | 0.6 | 0.2 | 0.0 | 0.1 | 0.8 |
| 647.7 | A | 0.1 | 0.3 | 0.6 | 0.0 | 0.0 | 0.1 |
| 649.3 | A | 0.3 | 0.1 | 0.0 | 0.0 | 0.0 | 0.8 |
| 655.7 | A | 0.2 | 3.2 | 0.0 | 0.1 | 0.2 | 0.5 |
| 670.2 | A | 0.2 | 4.8 | 4.4 | 0.3 | 0.5 | 0.2 |
| 672.5 | A | 2.2 | 0.4 | 1.2 | 0.4 | 3.1 | 4.2 |
| 680.3 | A | 2.2 | 0.4 | 0.0 | 0.2 | 1.3 | 3.6 |
| 685.8 | A | 1.4 | 0.0 | 0.9 | 0.0 | 2.6 | 4.5 |
| 688.0 | A | 2.5 | 0.1 | 1.6 | 0.5 | 0.7 | 0.6 |
| 697.8 | A | 1.2 | 4.2 | 0.1 | 0.1 | 0.4 | 1.3 |
| 733.9 | A | 0.0 | 0.1 | 1.9 | 0.0 | 0.1 | 0.3 |
| 750.6 | A | 1.6 | 0.4 | 0.6 | 0.0 | 0.9 | 0.0 |
| 752.2 | A | 0.0 | 0.0 | 0.0 | 0.0 | 0.0 | 0.0 |
| 775.1 | A | 0.1 | 0.0 | 0.3 | 0.5 | 1.3 | 0.4 |
| 778.0 | A | 0.3 | 0.0 | 1.2 | 0.0 | 0.1 | 0.0 |
| 785.4 | A | 0.0 | 1.2 | 0.7 | 0.8 | 0.7 | 1.0 |
| 790.7 | A | 3.9 | 1.7 | 3.8 | 0.0 | 0.0 | 0.0 |
| 799.0 | A | 0.1 | 0.0 | 0.0 | 0.0 | 0.0 | 0.1 |
| 802.2 | A | 0.8 | 1.8 | 0.3 | 3.0 | 0.0 | 0.2 |
| 803.8 | A | 0.4 | 0.1 | 0.1 | 0.1 | 0.2 | 0.4 |
| 809.9 | A | 0.1 | 1.5 | 0.1 | 2.1 | 0.0 | 0.0 |
| 883.9 | A | 4.5 | 3.9 | 4.3 | 2.6 | 1.3 | 0.7 |
| 925.1 | A | 1.5 | 2.0 | 2.8 | 0.7 | 0.0 | 0.1 |
| 938.7 | A | 0.1 | 0.4 | 0.1 | 0.9 | 0.0 | 0.8 |
| 940.5 | A | 0.5 | 0.4 | 1.1 | 0.1 | 0.1 | 0.0 |
| 948.4 | A | 0.1 | 1.6 | 3.3 | 0.1 | 0.3 | 2.3 |
| 958.3 | A | 0.2 | 1.1 | 0.1 | 0.0 | 2.1 | 0.0 |
| 959.5 | A | 0.0 | 0.0 | 0.1 | 0.0 | 0.0 | 0.0 |
| 963.0 | A | 0.1 | 0.0 | 1.3 | 0.0 | 0.1 | 0.0 |
| 979.0 | A | 0.2 | 0.2 | 0.4 | 0.0 | 0.3 | 0.4 |
| 982.7 | A | 0.0 | 1.6 | 0.6 | 0.0 | 0.1 | 0.0 |
| 984.3 | A | 0.0 | 0.1 | 0.0 | 0.0 | 0.0 | 0.0 |
| 990.4 | A | 0.4 | 0.4 | 0.1 | 0.2 | 0.6 | 0.1 |
| 1003.1 | A | 0.5 | 1.0 | 0.0 | 0.1 | 0.5 | 0.0 |
| 1012.4 | A | 0.7 | 0.0 | 0.0 | 1.0 | 0.0 | 0.0 |
| 1012.9 | A | 0.2 | 0.0 | 0.0 | 0.0 | 0.1 | 0.1 |
| 1016.4 | A | 0.0 | 0.1 | 0.1 | 0.3 | 0.2 | 0.1 |
| 1019.8 | A | 0.1 | 0.5 | 0.0 | 0.1 | 0.0 | 0.3 |
| 1023.0 | A | 1.3 | 1.2 | 1.6 | 0.1 | 0.5 | 0.0 |
| 1035.1 | A | 0.1 | 0.0 | 0.0 | 0.3 | 0.1 | 0.8 |
| 1037.1 | A | 1.7 | 0.3 | 1.5 | 0.5 | 0.5 | 0.2 |
| 1048.0 | A | 0.4 | 0.3 | 0.0 | 0.2 | 0.0 | 0.1 |
| 1050.6 | A | 1.7 | 1.0 | 1.7 | 0.2 | 0.3 | 0.1 |
| 1060.1 | A | 1.3 | 0.2 | 1.4 | 0.3 | 0.0 | 0.4 |
| 1072.8 | A | 0.0 | 0.1 | 0.1 | 0.7 | 0.0 | 0.0 |
| 1083.7 | A | 0.9 | 0.3 | 0.9 | 0.2 | 0.1 | 0.0 |
| 1090.0 | A | 0.9 | 0.6 | 0.3 | 0.7 | 0.2 | 0.3 |
| 1095.4 | A | 1.5 | 0.6 | 0.7 | 0.7 | 0.0 | 0.1 |
| 1102.9 | A | 3.1 | 0.8 | 1.3 | 0.9 | 0.2 | 0.1 |
| 1110.4 | A | 0.3 | 0.3 | 0.7 | 0.0 | 0.0 | 0.2 |
| 1118.7 | A | 1.4 | 0.2 | 0.5 | 0.0 | 0.3 | 0.1 |
| 1136.1 | A | 0.2 | 0.1 | 0.2 | 0.0 | 0.0 | 0.0 |
| 1148.8 | A | 1.4 | 0.3 | 0.1 | 1.8 | 0.1 | 0.2 |
| 1155.0 | A | 0.1 | 0.2 | 0.0 | 0.0 | 0.0 | 0.0 |
| 1161.5 | A | 1.0 | 0.6 | 0.2 | 0.1 | 0.1 | 0.4 |
| 1180.7 | A | 0.2 | 0.0 | 0.2 | 0.0 | 0.0 | 0.0 |

The polar modes' values are for transverse waves, and a geometry that makes a longitudinal or an oblique wave would shift them.

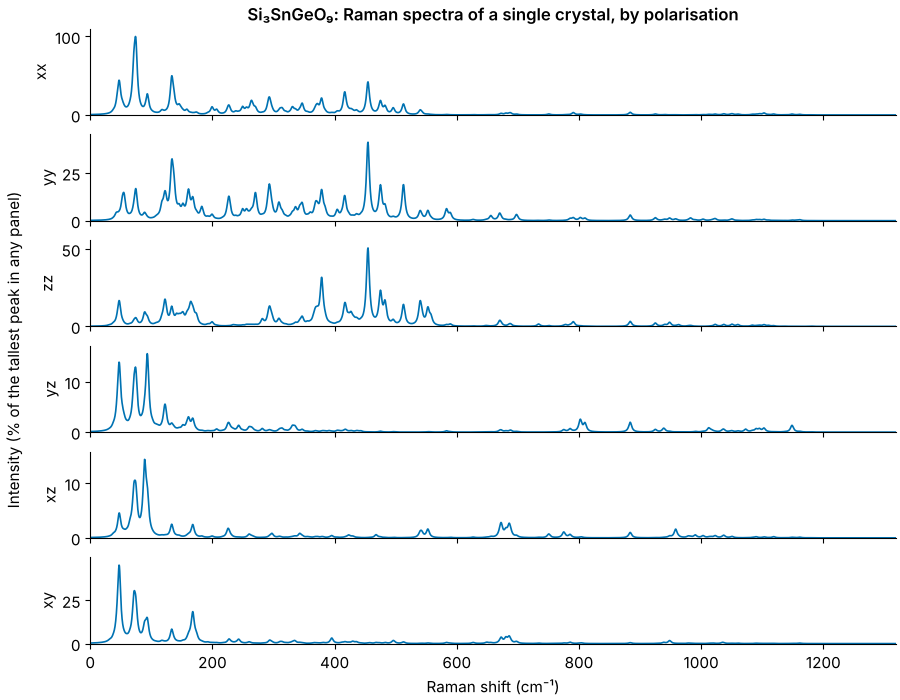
The Raman spectra of a single crystal of ordering F1-127 (P1) at 532 nm and 300 K, with resonance left out. Each panel's two letters are the Cartesian axes along which the incoming and the scattered light are polarised, and each has its own scale. Lines are drawn 6 cm⁻¹ wide.
